# The melt: density, structure, diffusion, conductivity and viscosity: Ba2AuF7, polymorph S1

The nominal charges in Ba2AuF7 are Ba +2, Au +3 and F -1.

Classical molecular dynamics of the melt in a learned interatomic potential, with diffusion from mean squared displacements and viscosity from the Green–Kubo relation. A melt has no memory of a polymorph, so this holds for the composition. The box holds 240 atoms for 82 ps, so the melt cannot part into two liquids or lose a gas as a real one might, and diffusion in so small a box is somewhat too slow. The nuclei are classical, and the potential has no explicit electrons.

A box of 240 atoms was melted at 1680 K and drawn out into a cube. Copies were run at 1.05, 1.2 and 1.35 times 1040 K, a working value that was set from the runs on polymorph S1 and is not a melting point. Each settled for 12 ps and was measured for 20 ps at zero pressure, and then ran for 50 ps at its mean volume with a weak thermostat. The time step was 2 fs.

A run is left out if it swelled to over 2.5 times the volume of the crystal at rest, as when something boils off, or if its volume drifted steadily by over 6% from the first three tenths of the measured stretch to the last three. So is any run hotter than one that swelled.

| T (K) | Volume over the crystal's | Drift (%) | Kept |
| --- | --- | --- | --- |
| 1090 | 1.26 ± 0.01 | -0.1 | yes |
| 1250 | 1.33 ± 0.01 | -1.1 | yes |
| 1400 | 1.42 ± 0.02 | -0.6 | yes |

## Density and heat capacity

The enthalpy is measured from the crystal at rest, whose volume is 16.23 Å³ per atom. Errors are from five blocks, and are doubled, since a melt's blocks are correlated. The density is 1.66054 × 60.461/V, where 60.461 is the mean atomic mass.

| T set (K) | T found (K) | Enthalpy (meV/atom) | V (Å³/atom) | Density (g/cm³) |
| --- | --- | --- | --- | --- |
| 1090 | 1063 | 380.0 ± 4.9 | 20.38 ± 0.16 | 4.925 ± 0.037 |
| 1250 | 1260 | 456.2 ± 4.9 | 21.52 ± 0.08 | 4.665 ± 0.017 |
| 1400 | 1402 | 509.7 ± 11.1 | 23.03 ± 0.28 | 4.359 ± 0.053 |

A melt that is still settling, or boiling, shows a drift. These are successive tenths of each measured stretch, as the enthalpy and V.

| Tenth | 1090 K | 1250 K | 1400 K |
| --- | --- | --- | --- |
| 1 | 371.7, 20.16 | 459.3, 21.88 | 508.8, 23.15 |
| 2 | 377.3, 20.18 | 444.7, 21.35 | 508.4, 22.94 |
| 3 | 375.0, 20.57 | 462.4, 21.74 | 519.5, 22.75 |
| 4 | 376.6, 20.50 | 453.9, 21.47 | 535.8, 23.20 |
| 5 | 381.3, 20.58 | 454.2, 21.65 | 526.9, 23.73 |
| 6 | 376.6, 20.55 | 445.6, 21.26 | 498.2, 23.37 |
| 7 | 385.9, 20.47 | 454.4, 21.63 | 495.1, 22.77 |
| 8 | 389.5, 20.34 | 473.6, 21.40 | 491.0, 22.75 |
| 9 | 388.2, 20.44 | 463.6, 21.34 | 518.6, 23.04 |
| 10 | 378.2, 20.06 | 450.7, 21.52 | 494.6, 22.62 |

A straight line's slope is Σ (T − T̄) y / Σ (T − T̄)², with the temperatures found, and its error is from the points' errors or their scatter, whichever is larger. With y = ln V the expansion is 20.56/57965 = 355 ± 56 × 10⁻⁶/K, and with y the enthalpy the heat capacity is 22182/57965 = 0.3827 meV/K per atom, or 4.44 ± 0.40 k.

## Structure

g(r) is the density of one element's atoms at a distance r from another's, over their mean density. It was gathered in steps of 0.05 Å, and is printed in steps of 0.1 Å from the first that isn't empty.

At 1090 K:

| r (Å) | F–F | F–Ba | F–Au | Ba–Ba | Ba–Au | Au–Au |
| --- | --- | --- | --- | --- | --- | --- |
| 1.75 | 0 | 0 | 0.48 | 0 | 0 | 0 |
| 1.85 | 0 | 0 | 8.35 | 0 | 0 | 0 |
| 1.95 | 0 | 0 | 11.96 | 0 | 0 | 0 |
| 2.05 | 0 | 0 | 3.53 | 0 | 0 | 0 |
| 2.15 | 0.01 | 0.05 | 0.46 | 0 | 0 | 0 |
| 2.25 | 0.08 | 0.47 | 0.04 | 0 | 0 | 0 |
| 2.35 | 0.26 | 1.57 | 0.09 | 0 | 0 | 0 |
| 2.45 | 0.60 | 2.91 | 0.15 | 0 | 0 | 0 |
| 2.55 | 1.06 | 3.76 | 0.26 | 0 | 0 | 0 |
| 2.65 | 1.46 | 3.60 | 0.38 | 0 | 0 | 0 |
| 2.75 | 1.65 | 3.00 | 0.43 | 0 | 0 | 0 |
| 2.85 | 1.68 | 2.36 | 0.47 | 0 | 0 | 0 |
| 2.95 | 1.56 | 1.73 | 0.45 | 0 | 0 | 0.02 |
| 3.05 | 1.40 | 1.34 | 0.49 | 0 | 0.01 | 0.10 |
| 3.15 | 1.33 | 1.01 | 0.51 | 0 | 0.02 | 0.16 |
| 3.25 | 1.25 | 0.84 | 0.58 | 0 | 0.09 | 0.19 |
| 3.35 | 1.19 | 0.70 | 0.58 | 0.01 | 0.18 | 0.33 |
| 3.45 | 1.13 | 0.62 | 0.60 | 0.05 | 0.42 | 0.33 |
| 3.55 | 1.04 | 0.54 | 0.61 | 0.12 | 0.75 | 0.50 |
| 3.65 | 1.01 | 0.52 | 0.70 | 0.26 | 1.20 | 0.49 |
| 3.75 | 1.14 | 0.49 | 0.72 | 0.58 | 1.41 | 0.83 |
| 3.85 | 1.22 | 0.50 | 0.82 | 1.03 | 1.84 | 0.95 |
| 3.95 | 1.04 | 0.50 | 0.84 | 1.60 | 2.00 | 1.19 |
| 4.05 | 0.88 | 0.50 | 0.92 | 2.26 | 2.07 | 1.22 |
| 4.15 | 0.82 | 0.53 | 1.01 | 2.57 | 2.25 | 1.51 |
| 4.25 | 0.82 | 0.59 | 1.10 | 2.74 | 2.15 | 1.65 |
| 4.35 | 0.84 | 0.64 | 1.16 | 2.85 | 1.95 | 1.54 |
| 4.45 | 0.85 | 0.68 | 1.19 | 2.72 | 1.93 | 1.60 |
| 4.55 | 0.89 | 0.75 | 1.22 | 2.43 | 1.76 | 1.37 |
| 4.65 | 0.94 | 0.81 | 1.19 | 2.28 | 1.41 | 1.49 |
| 4.75 | 0.97 | 0.90 | 1.18 | 2.01 | 1.26 | 1.30 |
| 4.85 | 1.01 | 0.96 | 1.18 | 1.75 | 1.06 | 1.33 |
| 4.95 | 1.04 | 1.07 | 1.10 | 1.49 | 0.94 | 1.27 |
| 5.05 | 1.05 | 1.17 | 1.05 | 1.21 | 0.86 | 1.22 |
| 5.15 | 1.05 | 1.22 | 1.08 | 1.00 | 0.79 | 1.17 |
| 5.25 | 1.03 | 1.26 | 1.02 | 0.85 | 0.76 | 1.04 |
| 5.35 | 1.05 | 1.30 | 0.98 | 0.71 | 0.72 | 1.09 |
| 5.45 | 1.01 | 1.28 | 0.98 | 0.60 | 0.68 | 1.10 |
| 5.55 | 1.00 | 1.22 | 0.96 | 0.52 | 0.69 | 0.95 |
| 5.65 | 1.00 | 1.20 | 0.94 | 0.48 | 0.68 | 1.06 |
| 5.75 | 0.99 | 1.14 | 0.96 | 0.43 | 0.73 | 1.02 |
| 5.85 | 0.98 | 1.09 | 0.94 | 0.42 | 0.70 | 0.84 |
| 5.95 | 0.97 | 1.10 | 1.01 | 0.41 | 0.70 | 0.90 |

At 1250 K:

| r (Å) | F–F | F–Ba | F–Au | Ba–Ba | Ba–Au | Au–Au |
| --- | --- | --- | --- | --- | --- | --- |
| 1.75 | 0 | 0 | 0.58 | 0 | 0 | 0 |
| 1.85 | 0 | 0 | 8.49 | 0 | 0 | 0 |
| 1.95 | 0 | 0 | 12.30 | 0 | 0 | 0 |
| 2.05 | 0 | 0 | 4.14 | 0 | 0 | 0 |
| 2.15 | 0.02 | 0.10 | 0.54 | 0 | 0 | 0 |
| 2.25 | 0.11 | 0.62 | 0.11 | 0 | 0 | 0 |
| 2.35 | 0.30 | 1.80 | 0.07 | 0 | 0 | 0 |
| 2.45 | 0.64 | 3.09 | 0.14 | 0 | 0 | 0 |
| 2.55 | 1.10 | 3.71 | 0.26 | 0 | 0 | 0 |
| 2.65 | 1.44 | 3.44 | 0.34 | 0 | 0 | 0 |
| 2.75 | 1.57 | 2.92 | 0.39 | 0 | 0 | 0 |
| 2.85 | 1.64 | 2.25 | 0.39 | 0 | 0 | 0.01 |
| 2.95 | 1.51 | 1.75 | 0.46 | 0 | 0 | 0.07 |
| 3.05 | 1.37 | 1.29 | 0.45 | 0 | 0.01 | 0.06 |
| 3.15 | 1.28 | 1.03 | 0.49 | 0 | 0.03 | 0.07 |
| 3.25 | 1.19 | 0.82 | 0.50 | 0.01 | 0.08 | 0.17 |
| 3.35 | 1.13 | 0.71 | 0.52 | 0.02 | 0.21 | 0.26 |
| 3.45 | 1.08 | 0.63 | 0.58 | 0.08 | 0.41 | 0.30 |
| 3.55 | 1.02 | 0.58 | 0.60 | 0.13 | 0.69 | 0.52 |
| 3.65 | 1.02 | 0.53 | 0.66 | 0.37 | 0.98 | 0.68 |
| 3.75 | 1.18 | 0.54 | 0.71 | 0.59 | 1.45 | 0.82 |
| 3.85 | 1.26 | 0.53 | 0.80 | 1.09 | 1.74 | 1.08 |
| 3.95 | 1.10 | 0.53 | 0.79 | 1.61 | 1.94 | 1.06 |
| 4.05 | 0.94 | 0.54 | 0.92 | 2.05 | 2.06 | 1.18 |
| 4.15 | 0.84 | 0.58 | 1.00 | 2.43 | 2.02 | 1.32 |
| 4.25 | 0.87 | 0.60 | 1.05 | 2.62 | 2.11 | 1.39 |
| 4.35 | 0.87 | 0.64 | 1.10 | 2.79 | 2.14 | 1.49 |
| 4.45 | 0.88 | 0.69 | 1.15 | 2.60 | 1.89 | 1.51 |
| 4.55 | 0.91 | 0.78 | 1.18 | 2.46 | 1.70 | 1.47 |
| 4.65 | 0.93 | 0.83 | 1.21 | 2.36 | 1.37 | 1.38 |
| 4.75 | 0.99 | 0.91 | 1.15 | 2.05 | 1.20 | 1.31 |
| 4.85 | 1.01 | 0.94 | 1.17 | 1.87 | 1.08 | 1.23 |
| 4.95 | 1.01 | 1.03 | 1.08 | 1.52 | 0.94 | 1.23 |
| 5.05 | 1.04 | 1.13 | 1.08 | 1.26 | 0.84 | 1.26 |
| 5.15 | 1.02 | 1.17 | 1.07 | 1.04 | 0.82 | 1.15 |
| 5.25 | 1.03 | 1.25 | 1.02 | 0.86 | 0.72 | 1.21 |
| 5.35 | 1.00 | 1.23 | 1.01 | 0.72 | 0.75 | 1.05 |
| 5.45 | 1.00 | 1.23 | 1.02 | 0.62 | 0.69 | 1.07 |
| 5.55 | 0.99 | 1.21 | 1.00 | 0.56 | 0.70 | 1.07 |
| 5.65 | 0.99 | 1.19 | 0.99 | 0.54 | 0.65 | 0.98 |
| 5.75 | 0.98 | 1.15 | 0.95 | 0.49 | 0.67 | 0.97 |
| 5.85 | 0.99 | 1.11 | 1.01 | 0.49 | 0.73 | 1.13 |
| 5.95 | 0.96 | 1.10 | 1.02 | 0.45 | 0.71 | 1.04 |

At 1400 K:

| r (Å) | F–F | F–Ba | F–Au | Ba–Ba | Ba–Au | Au–Au |
| --- | --- | --- | --- | --- | --- | --- |
| 1.65 | 0 | 0 | 0.02 | 0 | 0 | 0 |
| 1.75 | 0 | 0 | 0.97 | 0 | 0 | 0 |
| 1.85 | 0 | 0 | 8.50 | 0 | 0 | 0 |
| 1.95 | 0 | 0 | 12.30 | 0 | 0 | 0 |
| 2.05 | 0 | 0.02 | 4.92 | 0 | 0 | 0 |
| 2.15 | 0.04 | 0.17 | 0.93 | 0 | 0 | 0 |
| 2.25 | 0.10 | 0.83 | 0.20 | 0 | 0 | 0 |
| 2.35 | 0.32 | 2.01 | 0.13 | 0 | 0 | 0 |
| 2.45 | 0.68 | 3.25 | 0.14 | 0 | 0 | 0 |
| 2.55 | 1.06 | 3.62 | 0.23 | 0 | 0 | 0 |
| 2.65 | 1.37 | 3.36 | 0.27 | 0 | 0 | 0 |
| 2.75 | 1.59 | 2.82 | 0.36 | 0 | 0 | 0 |
| 2.85 | 1.60 | 2.20 | 0.38 | 0 | 0 | 0.05 |
| 2.95 | 1.50 | 1.70 | 0.40 | 0 | 0 | 0.03 |
| 3.05 | 1.33 | 1.33 | 0.41 | 0 | 0.01 | 0.08 |
| 3.15 | 1.25 | 1.02 | 0.42 | 0 | 0.07 | 0.13 |
| 3.25 | 1.18 | 0.89 | 0.54 | 0.01 | 0.11 | 0.23 |
| 3.35 | 1.13 | 0.73 | 0.50 | 0.02 | 0.25 | 0.23 |
| 3.45 | 1.05 | 0.68 | 0.55 | 0.11 | 0.56 | 0.42 |
| 3.55 | 1.05 | 0.58 | 0.60 | 0.16 | 0.79 | 0.40 |
| 3.65 | 1.04 | 0.57 | 0.59 | 0.39 | 1.05 | 0.59 |
| 3.75 | 1.18 | 0.55 | 0.66 | 0.66 | 1.45 | 0.67 |
| 3.85 | 1.29 | 0.54 | 0.75 | 1.05 | 1.71 | 0.73 |
| 3.95 | 1.13 | 0.55 | 0.77 | 1.52 | 1.93 | 0.84 |
| 4.05 | 0.97 | 0.58 | 0.86 | 1.87 | 2.17 | 0.96 |
| 4.15 | 0.88 | 0.58 | 0.94 | 2.20 | 2.10 | 1.05 |
| 4.25 | 0.87 | 0.61 | 1.00 | 2.44 | 2.10 | 1.12 |
| 4.35 | 0.87 | 0.65 | 1.07 | 2.42 | 1.98 | 1.08 |
| 4.45 | 0.90 | 0.69 | 1.09 | 2.46 | 1.83 | 1.18 |
| 4.55 | 0.93 | 0.77 | 1.15 | 2.41 | 1.68 | 1.19 |
| 4.65 | 0.93 | 0.81 | 1.12 | 2.17 | 1.46 | 1.30 |
| 4.75 | 0.97 | 0.90 | 1.20 | 1.98 | 1.29 | 1.12 |
| 4.85 | 0.99 | 0.96 | 1.12 | 1.80 | 1.13 | 1.11 |
| 4.95 | 1.01 | 1.03 | 1.09 | 1.58 | 0.99 | 1.05 |
| 5.05 | 1.01 | 1.11 | 1.10 | 1.30 | 0.96 | 1.10 |
| 5.15 | 1.01 | 1.20 | 1.08 | 1.06 | 0.85 | 0.97 |
| 5.25 | 1.02 | 1.20 | 1.02 | 0.96 | 0.83 | 1.09 |
| 5.35 | 1.00 | 1.21 | 1.03 | 0.85 | 0.76 | 0.99 |
| 5.45 | 0.99 | 1.25 | 1.00 | 0.71 | 0.75 | 1.05 |
| 5.55 | 0.98 | 1.22 | 1.00 | 0.63 | 0.73 | 1.00 |
| 5.65 | 0.98 | 1.19 | 0.98 | 0.61 | 0.72 | 1.03 |
| 5.75 | 0.98 | 1.16 | 0.96 | 0.55 | 0.73 | 1.09 |
| 5.85 | 0.97 | 1.12 | 0.99 | 0.55 | 0.81 | 0.97 |
| 5.95 | 0.98 | 1.10 | 1.04 | 0.55 | 0.76 | 1.04 |

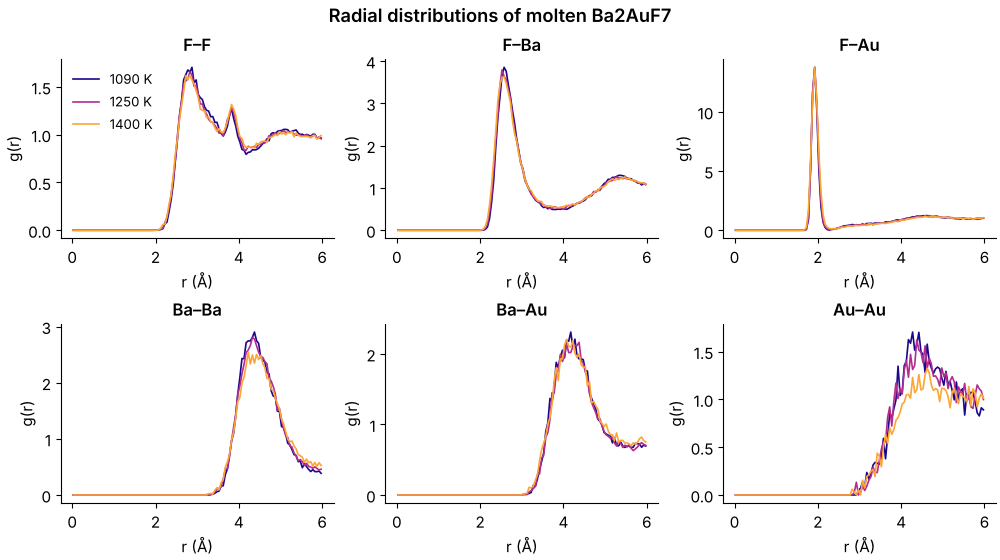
The radial distribution of each pair of elements in molten Ba2AuF7, at 1090, 1250 and 1400 K.

The number of neighbours is the integral of 4πr²ρ g(r) out to the minimum after the first peak, on the finer steps. A peak under 0.8 doesn't count, and a pair is left out unless g(r), smoothed, then falls to under 1 and under 0.6 of the peak within the range gathered.

| T (K) | Pair | Peak (Å) | Height | Minimum (Å) | Of the second round the first | Of the first round the second |
| --- | --- | --- | --- | --- | --- | --- |
| 1090 | F–F | 2.88 | 1.7 | 4.25 | 10.42 | 10.42 |
| 1250 | F–F | 2.83 | 1.7 | 4.20 | 9.56 | 9.56 |
| 1400 | F–F | 2.83 | 1.6 | 4.30 | 9.59 | 9.59 |
| 1090 | F–Ba | 2.58 | 3.9 | 3.85 | 2.54 | 8.90 |
| 1250 | F–Ba | 2.53 | 3.8 | 4.00 | 2.57 | 9.00 |
| 1400 | F–Ba | 2.58 | 3.6 | 3.90 | 2.35 | 8.24 |
| 1090 | F–Au | 1.93 | 13.8 | 2.35 | 0.57 | 4.01 |
| 1250 | F–Au | 1.93 | 13.8 | 2.35 | 0.57 | 4.01 |
| 1400 | F–Au | 1.93 | 13.8 | 2.40 | 0.58 | 4.03 |
| 1090 | Ba–Au | 4.17 | 2.3 | 5.60 | 3.50 | 7.00 |
| 1250 | Ba–Au | 4.38 | 2.2 | 5.70 | 3.38 | 6.76 |
| 1400 | Ba–Au | 4.08 | 2.2 | 5.65 | 3.21 | 6.43 |

## Diffusion

The mean squared displacement of F, in Å²:

| Time (ps) | 1090 K | 1250 K | 1400 K |
| --- | --- | --- | --- |
| 0.1 | 0.46 | 0.54 | 0.62 |
| 0.2 | 0.85 | 1.04 | 1.24 |
| 0.3 | 1.17 | 1.47 | 1.80 |
| 0.4 | 1.46 | 1.88 | 2.34 |
| 0.7 | 2.16 | 2.91 | 3.75 |
| 1.2 | 3.03 | 4.24 | 5.69 |
| 1.9 | 4.04 | 5.78 | 7.92 |
| 3.1 | 5.53 | 8.11 | 11.12 |
| 5.0 | 7.56 | 11.27 | 15.81 |
| 7.5 | 9.82 | 14.92 | 21.47 |
| 10.0 | 11.79 | 18.22 | 27.09 |
| 12.5 | 13.67 | 21.22 | 32.79 |
| 15.0 | 15.36 | 24.22 | 38.11 |
| 17.5 | 17.03 | 27.16 | 42.62 |
| 20.0 | 19.11 | 30.02 | 46.71 |

The mean squared displacement of Ba, in Å²:

| Time (ps) | 1090 K | 1250 K | 1400 K |
| --- | --- | --- | --- |
| 0.1 | 0.15 | 0.17 | 0.19 |
| 0.2 | 0.36 | 0.42 | 0.51 |
| 0.3 | 0.49 | 0.60 | 0.76 |
| 0.4 | 0.58 | 0.73 | 0.97 |
| 0.7 | 0.78 | 1.06 | 1.52 |
| 1.2 | 1.02 | 1.51 | 2.29 |
| 1.9 | 1.29 | 2.10 | 3.33 |
| 3.1 | 1.73 | 3.09 | 5.07 |
| 5.0 | 2.37 | 4.69 | 8.02 |
| 7.5 | 3.16 | 6.87 | 11.85 |
| 10.0 | 4.01 | 8.94 | 15.65 |
| 12.5 | 4.76 | 10.96 | 19.45 |
| 15.0 | 5.47 | 13.19 | 23.56 |
| 17.5 | 6.30 | 14.51 | 26.61 |
| 20.0 | 7.18 | 16.33 | 29.95 |

The mean squared displacement of Au, in Å²:

| Time (ps) | 1090 K | 1250 K | 1400 K |
| --- | --- | --- | --- |
| 0.1 | 0.10 | 0.11 | 0.13 |
| 0.2 | 0.30 | 0.35 | 0.41 |
| 0.3 | 0.51 | 0.62 | 0.74 |
| 0.4 | 0.70 | 0.88 | 1.07 |
| 0.7 | 1.08 | 1.47 | 1.94 |
| 1.2 | 1.49 | 2.13 | 3.10 |
| 1.9 | 1.96 | 2.86 | 4.49 |
| 3.1 | 2.70 | 4.03 | 6.72 |
| 5.0 | 3.88 | 5.79 | 10.32 |
| 7.5 | 5.31 | 8.17 | 14.67 |
| 10.0 | 6.60 | 10.52 | 19.46 |
| 12.5 | 7.92 | 12.73 | 24.32 |
| 15.0 | 9.34 | 14.80 | 28.94 |
| 17.5 | 10.68 | 17.10 | 32.22 |
| 20.0 | 12.36 | 18.85 | 34.88 |

D is a sixth of the slope between a tenth and four tenths of the run, with an error from resampling the atoms. The table has it in 10⁻⁵ cm²/s, which is a tenth of an Å²/ps.

| Element | 1090 K | 1250 K | 1400 K |
| --- | --- | --- | --- |
| F | 1.25 ± 0.07 | 2.06 ± 0.12 | 3.48 ± 0.18 |
| Ba | 0.53 ± 0.05 | 1.30 ± 0.12 | 2.46 ± 0.26 |
| Au | 0.93 ± 0.11 | 1.46 ± 0.21 | 2.82 ± 0.39 |

## Ionic conductivity

If the ions moved independently with their nominal charges, σ would be Σ N q² D / (V kT), which is 16.02 S/cm when q is in e, D in Å²/ps, V in Å³ and kT in eV. At 1090 K that is 16.02 × (168 × 1² × 0.1253 + 48 × 2² × 0.0528 + 24 × 3² × 0.0927)/(4892 × 0.0939) = 1.79 S/cm. Ions that are bound in a complex move together and carry less. So the second value uses the growth of the squared total dipole, Σ q r, between 1 and 3 ps, in the place of 6 t Σ N q² D. Its error is from five blocks.

| T (K) | Independent (S/cm) | Dipole's growth over 6 t V (e²/Å ps) | Together (S/cm) |
| --- | --- | --- | --- |
| 1090 | 1.79 ± 0.10 | 4.21e-3 ± 1.26e-3 | 0.72 ± 0.21 |
| 1250 | 2.62 ± 0.16 | 4.60e-3 ± 9.11e-4 | 0.68 ± 0.14 |
| 1400 | 4.00 ± 0.25 | 5.77e-3 ± 1.40e-3 | 0.77 ± 0.19 |

## Viscosity

The viscosity is V/kT times the integral of a shear stress's correlation with itself. Five independent shear stresses were followed, each in two halves of the run, and the error is the standard error of those ten. The table has the integral in mPa s against its upper limit.

| Limit (ps) | 1090 K | 1250 K | 1400 K |
| --- | --- | --- | --- |
| 0.2 | 1.87 ± 0.07 | 1.53 ± 0.08 | 1.08 ± 0.07 |
| 0.4 | 2.47 ± 0.15 | 1.99 ± 0.15 | 1.23 ± 0.10 |
| 0.6 | 2.86 ± 0.23 | 2.40 ± 0.21 | 1.42 ± 0.13 |
| 0.8 | 3.13 ± 0.31 | 2.73 ± 0.25 | 1.61 ± 0.16 |
| 1.0 | 3.45 ± 0.37 | 3.01 ± 0.27 | 1.72 ± 0.20 |
| 1.2 | 3.73 ± 0.43 | 3.22 ± 0.32 | 1.79 ± 0.20 |
| 1.4 | 3.99 ± 0.50 | 3.40 ± 0.34 | 1.84 ± 0.21 |
| 1.6 | 4.22 ± 0.56 | 3.58 ± 0.35 | 1.83 ± 0.23 |
| 1.8 | 4.51 ± 0.64 | 3.69 ± 0.36 | 1.75 ± 0.26 |
| 2.0 | 4.79 ± 0.68 | 3.76 ± 0.41 | 1.66 ± 0.29 |
| 2.2 | 4.88 ± 0.74 | 3.81 ± 0.44 | 1.57 ± 0.34 |
| 2.4 | 4.83 ± 0.79 | 3.91 ± 0.46 | 1.55 ± 0.38 |
| 2.6 | 4.82 ± 0.84 | 3.98 ± 0.50 | 1.55 ± 0.39 |
| 2.8 | 4.89 ± 0.90 | 3.99 ± 0.54 | 1.61 ± 0.40 |
| 3.0 | 4.97 ± 0.96 | 4.01 ± 0.60 | 1.74 ± 0.39 |
| 3.2 | 4.94 ± 1.01 | 4.07 ± 0.65 | 1.78 ± 0.39 |
| 3.4 | 4.87 ± 1.05 | 4.16 ± 0.71 | 1.81 ± 0.41 |
| 3.6 | 4.86 ± 1.07 | 4.16 ± 0.77 | 1.81 ± 0.42 |
| 3.8 | 4.91 ± 1.08 | 4.17 ± 0.82 | 1.92 ± 0.42 |
| 4.0 | 4.97 ± 1.11 | 4.15 ± 0.84 | 2.01 ± 0.42 |

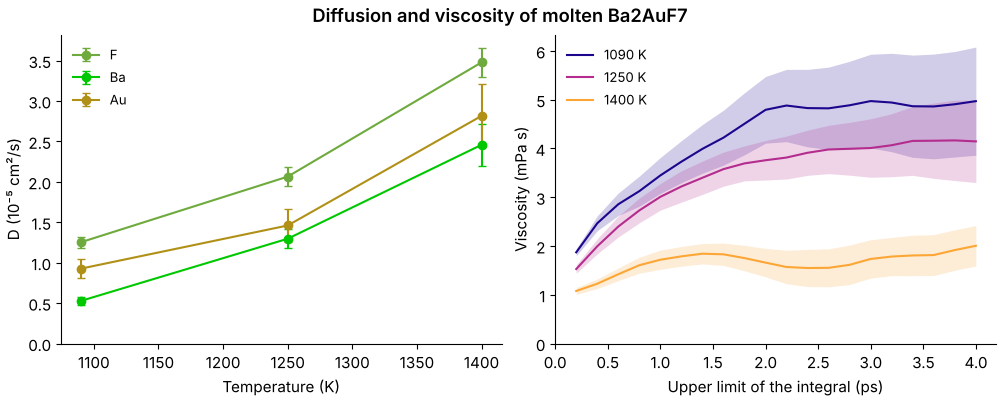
Each element's diffusion coefficient in molten Ba2AuF7 against temperature (left), and the Green–Kubo integral of its shear stress with its standard error (right). Its noise grows with the limit, so a viscosity is read from the first stretch that rises by under 15%, if there is one, and leaves out any later drift.

Noise grows with the limit, so the value taken is the mean over the first stretch, from 0.6, 1, 1.4 or 2 ps to twice that, in which the integral rises by under 15%. Half that stretch's change is added to its error in quadrature. Failing such a stretch the last is used, and gives only a lower limit if the rise is larger than the error. At 1090 K it is 4.88 ± 0.94 mPa s, from 2 to 4 ps. At 1250 K it is 4.01 ± 0.64 mPa s, from 2 to 4 ps. At 1400 K it is 1.77 ± 0.23 mPa s, from 1 to 2 ps.
